# Work function: NaFeCuO2, polymorph S1

The slabs' levels are VASP's, in r²SCAN+rVV10.

The nominal charges in NaFeCuO2 are Na +1, Fe +2, Cu +1 and O -2.

## Set-up

The slabs are cut from polymorph S1, in its state S107, as DFT relaxed it. Some spins start up and the others down, as in the crystal's lowest order. No other order or filling of the orbitals was tried in the slabs. U is 2.7 eV on Fe, as calculated for this crystal. The crystal's cell and atoms were relaxed without U, and are kept. The slabs are those of the surface energies, with the same indices.

As it is calculated here the crystal is a metal, so it has a work function and no band edges. That is the energy from the Fermi level to the vacuum just outside a face.

## The (0 1 −1) face

The slab has 60 atoms in 1 repeat of the crystal, and as cut is 11.4 Å thick. No thicker one was run in DFT.

This is VASP's electrostatic energy of an electron, averaged over planes, on the slab's own zero. Each pair is a height above the slab's middle in Å and the energy in eV.

```
−12.60 3.858; −12.10 3.858; −11.60 3.858; −11.10 3.858; −10.60 3.859; −10.10 3.859; −9.60 3.858; −9.10 3.857; −8.60 3.854; −8.10 3.844; −7.60 3.810; −7.10 3.692; −6.60 3.250; −6.10 1.241; −5.60 −5.130; −5.10 −7.793; −4.60 −2.821; −4.10 −0.680; −3.60 −5.224; −3.10 −7.391; −2.60 −3.862; −2.10 −2.082; −1.60 −5.300; −1.10 −7.630; −0.60 −6.538; −0.10 −1.765; 0.40 −3.863; 0.90 −7.247; 1.40 −6.210; 1.90 −1.318; 2.40 −3.661; 2.90 −5.175; 3.40 −4.950; 3.90 −2.538; 4.40 −4.191; 4.90 −3.883; 5.40 −3.905; 5.90 0.664; 6.40 2.636; 6.90 3.343; 7.40 3.549; 7.90 3.634; 8.40 3.670; 8.90 3.686; 9.40 3.692; 9.90 3.694; 10.40 3.695; 10.90 3.696; 11.40 3.695; 11.90 3.695; 12.40 3.695
```

The vacuum level, read 1.5 Å from the cell's edge, is 3.858 eV below the slab and 3.695 above it. It changes by 0.001 eV over the next 0.7 Å inward.

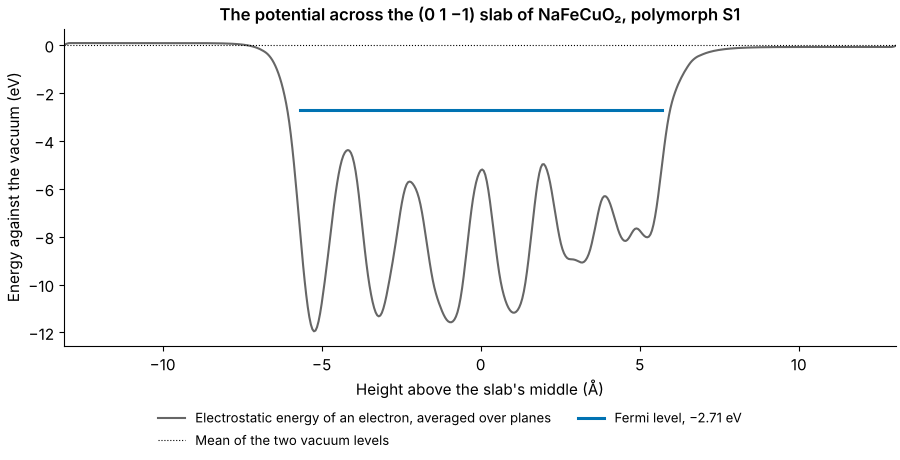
The potential across the (0 1 −1) slab in r²SCAN+rVV10+U, with its Fermi level.

At each point of the relaxation the driver returned the mean vacuum level and the Fermi level, in eV.

| Point | Vacuum | Fermi level | Difference |
| --- | --- | --- | --- |
| 1 | 3.754 | 1.062 | 2.692 |
| 2 | 3.777 | 1.064 | 2.713 |

```
 E-fermi :   1.0643     XC(G=0):  -6.0331     alpha+bet : -5.2573
```

The slab's Fermi level is 1.064 eV, so its work function is 2.79 and 2.63 eV below and above.

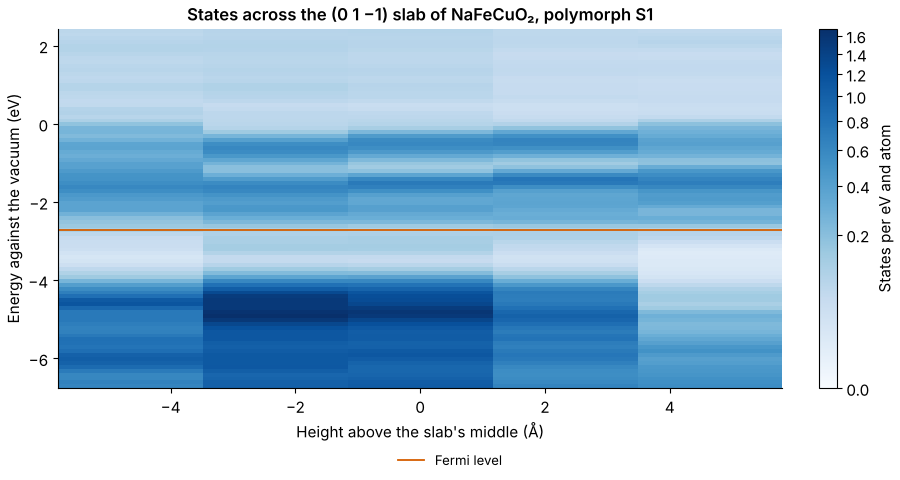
The density of states in slices across the (0 1 −1) slab in r²SCAN+rVV10+U, counting only what lies within the atoms' spheres, with each atom shared between its two nearest slices. It comes from a 11×2×1 mesh with each level broadened by a Gaussian of 0.1 eV, so edges are blurred and a wide band can show false dips. The colour scale is stretched at its low end, so that faint states show.

## The (010) face

The slab has 60 atoms in 1 repeat of the crystal, and as cut is 14.7 Å thick. No thicker one was run in DFT.

This is VASP's electrostatic energy of an electron, averaged over planes, on the slab's own zero. Each pair is a height above the slab's middle in Å and the energy in eV.

```
−14.28 5.064; −13.78 5.064; −13.28 5.064; −12.78 5.064; −12.28 5.064; −11.78 5.064; −11.28 5.063; −10.78 5.062; −10.28 5.058; −9.78 5.045; −9.28 4.994; −8.78 4.816; −8.28 4.179; −7.78 2.490; −7.28 1.556; −6.78 2.626; −6.28 2.420; −5.78 −1.589; −5.28 −3.921; −4.78 −1.181; −4.28 −0.331; −3.78 −5.509; −3.28 −6.781; −2.78 −1.385; −2.28 −0.221; −1.78 −7.373; −1.28 −7.648; −0.78 −12.795; −0.28 −9.836; 0.22 −8.498; 0.72 −3.713; 1.22 0.886; 1.72 −3.214; 2.22 −3.394; 2.72 0.893; 3.22 −2.409; 3.72 −8.451; 4.22 −8.433; 4.72 −13.054; 5.22 −6.934; 5.72 −8.390; 6.22 0.257; 6.72 0.624; 7.22 −2.042; 7.72 −1.045; 8.22 1.392; 8.72 2.517; 9.22 3.239; 9.72 3.641; 10.22 3.847; 10.72 3.945; 11.22 3.990; 11.72 4.010; 12.22 4.018; 12.72 4.022; 13.22 4.023; 13.72 4.024; 14.22 4.024
```

The vacuum level, read 1.5 Å from the cell's edge, is 5.064 eV below the slab and 4.024 above it. It changes by 0.003 eV over the next 0.7 Å inward.

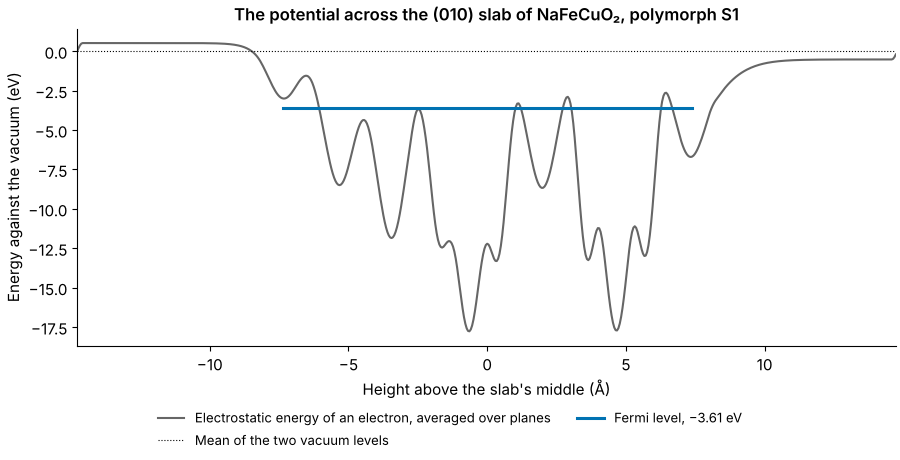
The potential across the (010) slab in r²SCAN+rVV10+U, with its Fermi level. The step at the cell's edge is the dipole correction.

At each point of the relaxation the driver returned the mean vacuum level and the Fermi level, in eV.

| Point | Vacuum | Fermi level | Difference |
| --- | --- | --- | --- |
| 1 | 4.545 | 0.949 | 3.596 |
| 2 | 4.544 | 0.935 | 3.609 |

```
 E-fermi :   0.9355     XC(G=0):  -6.5389     alpha+bet : -5.6410
```

The slab's Fermi level is 0.935 eV, so its work function is 4.13 and 3.09 eV below and above.

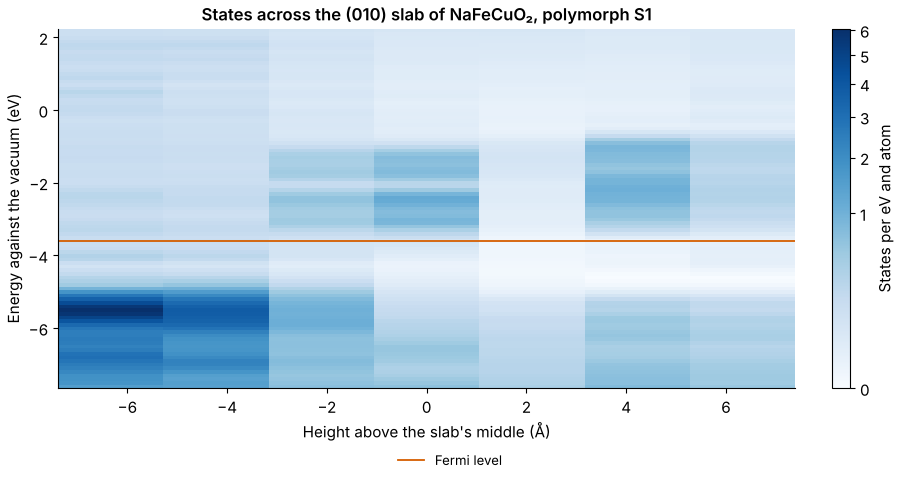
The density of states in slices across the (010) slab in r²SCAN+rVV10+U, counting only what lies within the atoms' spheres, with each atom shared between its two nearest slices. It comes from a 11×2×1 mesh with each level broadened by a Gaussian of 0.1 eV, so edges are blurred and a wide band can show false dips. The colour scale is stretched at its low end, so that faint states show.

## The (001) face

The slab has 60 atoms in 1 repeat of the crystal, and as cut is 17.3 Å thick. No thicker one was run in DFT.

This is VASP's electrostatic energy of an electron, averaged over planes, on the slab's own zero. Each pair is a height above the slab's middle in Å and the energy in eV.

```
−15.55 3.906; −15.05 3.906; −14.55 3.906; −14.05 3.905; −13.55 3.905; −13.05 3.903; −12.55 3.899; −12.05 3.888; −11.55 3.862; −11.05 3.806; −10.55 3.693; −10.05 3.487; −9.55 3.055; −9.05 2.545; −8.55 2.905; −8.05 3.417; −7.55 0.101; −7.05 −1.554; −6.55 −3.676; −6.05 −3.332; −5.55 −1.360; −5.05 −3.042; −4.55 −3.530; −4.05 −7.151; −3.55 −6.211; −3.05 −2.944; −2.55 −5.243; −2.05 −5.806; −1.55 −5.542; −1.05 −3.843; −0.55 −3.386; −0.05 −5.690; 0.45 −5.025; 0.95 −4.302; 1.45 −5.241; 1.95 −4.842; 2.45 −4.044; 2.95 −4.212; 3.45 −4.869; 3.95 −6.217; 4.45 −3.842; 4.95 −2.224; 5.45 −2.813; 5.95 −1.960; 6.45 −4.177; 6.95 −1.792; 7.45 −1.186; 7.95 2.161; 8.45 3.334; 8.95 2.662; 9.45 2.753; 9.95 3.346; 10.45 3.583; 10.95 3.725; 11.45 3.799; 11.95 3.835; 12.45 3.851; 12.95 3.857; 13.45 3.860; 13.95 3.861; 14.45 3.861; 14.95 3.861; 15.45 3.861
```

The vacuum level, read 1.5 Å from the cell's edge, is 3.906 eV below the slab and 3.861 above it. It changes by 0.001 eV over the next 0.7 Å inward.

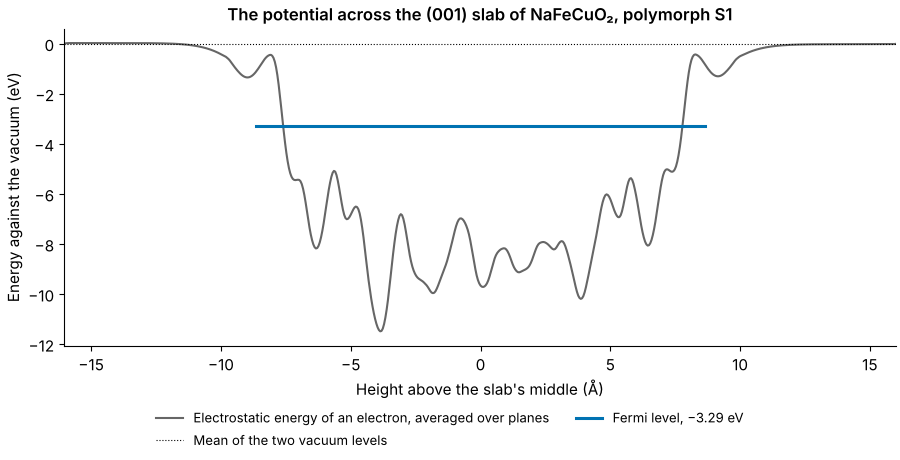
The potential across the (001) slab in r²SCAN+rVV10+U, with its Fermi level.

At each point of the relaxation the driver returned the mean vacuum level and the Fermi level, in eV.

| Point | Vacuum | Fermi level | Difference |
| --- | --- | --- | --- |
| 1 | 3.868 | 0.594 | 3.274 |
| 2 | 3.883 | 0.593 | 3.290 |

```
 E-fermi :   0.5932     XC(G=0):  -6.2038     alpha+bet : -5.3500
```

The slab's Fermi level is 0.593 eV, so its work function is 3.31 and 3.27 eV below and above.

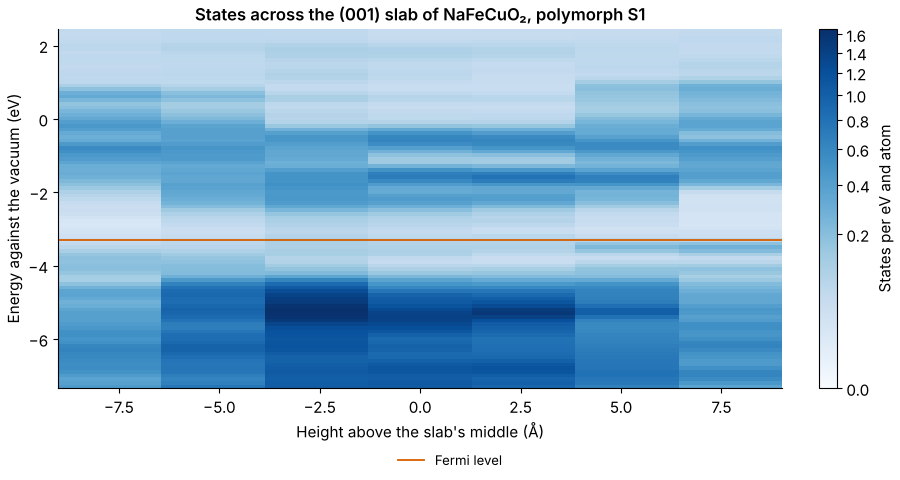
The density of states in slices across the (001) slab in r²SCAN+rVV10+U, counting only what lies within the atoms' spheres, with each atom shared between its two nearest slices. It comes from a 11×2×1 mesh with each level broadened by a Gaussian of 0.1 eV, so edges are blurred and a wide band can show false dips. The colour scale is stretched at its low end, so that faint states show.

To test the mesh, the starting geometry of (0 1 −1) is run on 11×2×1 and on 15×3×1. The Fermi level and the planar averages, on each in turn:

```
 E-fermi :   1.0622     XC(G=0):  -6.0397     alpha+bet : -5.2589

−11.60 3.900; −10.10 3.908; −8.60 3.913; −7.10 3.737; −5.60 −5.793; −4.10 −0.677; −2.60 −3.508; −1.10 −7.618; 0.40 −3.861; 1.90 −1.242; 3.40 −4.892; 4.90 −3.890; 6.40 2.484; 7.90 3.567; 9.40 3.619; 10.90 3.612

 E-fermi :   1.0630     XC(G=0):  -6.0346     alpha+bet : -5.2590

−11.60 3.908; −10.10 3.913; −8.60 3.915; −7.10 3.735; −5.60 −5.791; −4.10 −0.677; −2.60 −3.514; −1.10 −7.630; 0.40 −3.872; 1.90 −1.246; 3.40 −4.886; 4.90 −3.870; 6.40 2.493; 7.90 3.560; 9.40 3.612; 10.90 3.608
```

The work function is 3.755 − (1.062) = 2.693 eV on the first, and 3.756 − (1.063) = 2.693 on the second.

## Result and limits

In r²SCAN+rVV10+U the work function is 2.79 and 2.63 eV on the two sides of (0 1 −1), 4.13 and 3.09 eV on the two sides of (010) and 3.31 and 3.27 eV on the two sides of (001). On (0 1 −1) a finer mesh changes it by 0.00 eV. Where a face was relaxed in DFT, its error bar adds that to its last step's change in quadrature, and leaves out the slab's thickness and the functional. The faces are clean and in vacuum. Water, adsorbates or another termination add dipoles, which would move these levels. Spin–orbit coupling is left out. The error of U isn't in the bar.

With the slabs' settings the crystal itself has forces of up to 0.56 eV/Å, so it is far from rest under U. No error bar covers that.

These runs also have another spin order than the one that the crystal was relaxed with, so its leftover forces may come from that as much as from U.
